# The statistical mechanics of BaSr2Br3Cl3

The nominal charges in BaSr2Br3Cl3 are Ba +2, Sr +2, Br -1 and Cl -1. This works out the orderings within each of its polymorphs, which polymorph is lowest at each temperature, and whether it would split into other compounds. These energies come from a learned interatomic potential, not from DFT, and are for static structures at zero pressure. Heights are in meV per atom above the lowest state that the search found. A structure is given by its space group, its conventional cell in Å and degrees, and one atom of each site, with its Wyckoff position and fractional coordinates. Wave vectors and meshes refer to the primitive cell that was calculated, which isn't always the one printed. An atom's neighbours are those within 1.2 times the distance of its nearest, with each distance scaled by the two atoms' covalent radii, and any within the sum of those radii.

## Exchanges

The energy in eV to exchange two atoms and relax, from the cheapest to the dearest exchange tried:
In S1, in a cell of 36 atoms: Cl with Br, 0.25 to 0.33; Sr with Ba, 0.02 to 0.04.
In S80, in a cell of 36 atoms: Cl with Br, 0.20 to 0.35; Sr with Ba, 0.06 to 0.11.
In S81, in a cell of 36 atoms: Cl with Br, 0.21 to 0.24; Sr with Ba, 0.04 to 0.10.
In S2462, in a cell of 36 atoms: Cl with Br, -0.26 to 0.23; Sr with Ba, -0.12 to 0.18.

## Framework F1

Framework F1 was taken from state S1. In its cell of 36 atoms, Cl and Br share sites and Sr and Ba share sites, which gives 1338557220 arrangements. With the shared sites taken as alike it has space group P21/m, and 6 symmetry operations map the cell on itself. 3605 distinct ones were relaxed. A lattice cluster expansion proposed most of them, by importance sampling, but every energy is the potential's own.

At 900 K, kT = 0.07756 eV. For F1, the 10 largest terms g exp(−ΔE/kT), with ΔE in eV for the cell of 36 atoms above its lowest ordering, and g the number of arrangements that an ordering stands for:
5414 × exp(−0.4611/0.07756) = 14.17
660.6 × exp(−0.3003/0.07756) = 13.74
492 × exp(−0.2843/0.07756) = 12.59
5546 × exp(−0.4756/0.07756) = 12.05
8278 × exp(−0.5113/0.07756) = 11.35
1.214e+04 × exp(−0.5446/0.07756) = 10.83
326.9 × exp(−0.2655/0.07756) = 10.65
5318 × exp(−0.4819/0.07756) = 10.65
6115 × exp(−0.4933/0.07756) = 10.57
7920 × exp(−0.5174/0.07756) = 10.03
The other 3595 orderings add 3011.
Z = 3127, so F = −kT ln Z = -0.6242 eV for the cell, or -17.34 meV/atom. The mean ΔE is 0.4837 eV, so S = ln Z + ⟨ΔE⟩/kT = 8.048 + 6.237 = 14.285 k for the cell, against ln 1338557220 = 21.015 k for a random arrangement.

The lowest ordering of F1:
P-1; a 9.156, b 10.279, c 12.173, α 110.4, β 100.1, γ 102.7
Ba 2i 0.383 0.375 0.120
Ba 2i 0.719 0.375 0.453
Sr 2i 0.640 0.125 0.868
Sr 2i 0.703 0.884 0.466
Sr 2i 0.947 0.623 0.211
Sr 2i 0.964 0.118 0.201
Br 2i 0.619 0.162 0.147
Br 2i 0.320 0.674 0.295
Br 2i 0.004 0.329 0.031
Br 2i 0.710 0.834 0.185
Br 2i 0.953 0.167 0.480
Br 2i 0.665 0.678 0.631
Cl 2i 0.683 0.581 0.323
Cl 2i 0.195 0.058 0.058
Cl 2i 0.126 0.931 0.276
Cl 2i 0.663 0.430 0.016
Cl 2i 0.013 0.572 0.664
Cl 2i 0.527 0.058 0.389
Ba has 9 Br/Cl at 3.07–3.44 Å; Sr has 9 Br/Cl at 2.93–3.50 Å.
Volume 27.97 Å³/atom. Energy 0.0 meV/atom.

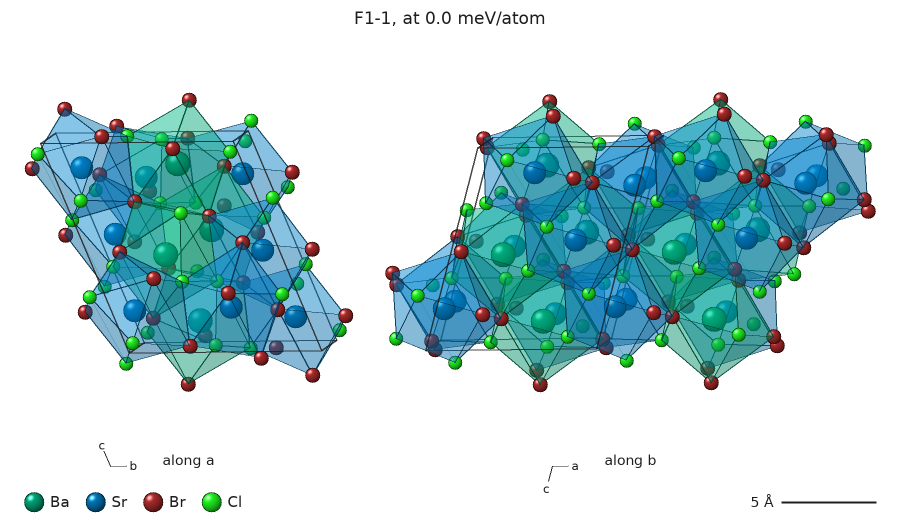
F1-1, at 0.0 meV/atom, seen along a (left) and along b (right), with its conventional cell outlined. Polyhedra are drawn round Ba and Sr.

The special quasirandom structure of F1, relaxed:
P1; a 9.127, b 10.510, c 12.266, α 111.3, β 98.1, γ 103.1
Ba 0.638 0.127 0.888
Ba 0.697 0.868 0.462
Ba 0.040 0.382 0.796
Ba 0.708 0.377 0.456
Sr 0.946 0.612 0.193
Sr 0.271 0.101 0.526
Sr 0.396 0.910 0.139
Sr 0.959 0.103 0.200
Sr 0.052 0.904 0.786
Sr 0.372 0.408 0.138
Sr 0.630 0.623 0.878
Sr 0.296 0.609 0.533
Br 0.215 0.083 0.056
Br 0.342 0.591 0.002
Br 0.330 0.429 0.675
Br 0.018 0.592 0.659
Br 0.443 0.927 0.614
Br 0.996 0.429 0.336
Br 0.717 0.829 0.181
Br 0.283 0.180 0.811
Br 0.672 0.328 0.706
Br 0.391 0.836 0.866
Br 0.951 0.167 0.476
Br 0.337 0.320 0.360
Cl 0.676 0.560 0.312
Cl 0.133 0.918 0.264
Cl 0.641 0.435 0.019
Cl 0.863 0.065 0.726
Cl 0.817 0.922 0.937
Cl 0.523 0.063 0.396
Cl 0.647 0.158 0.160
Cl 0.326 0.665 0.311
Cl 0.008 0.339 0.035
Cl 0.960 0.650 0.968
Cl 0.640 0.664 0.622
Cl 0.034 0.843 0.515
Ba has 9 Br/Cl at 3.03–3.61 Å; Sr has 7 to 9 Br/Cl at 2.87–3.59 Å (uncounted ones from 3.66).
Volume 28.76 Å³/atom. Energy +41.3 meV/atom.

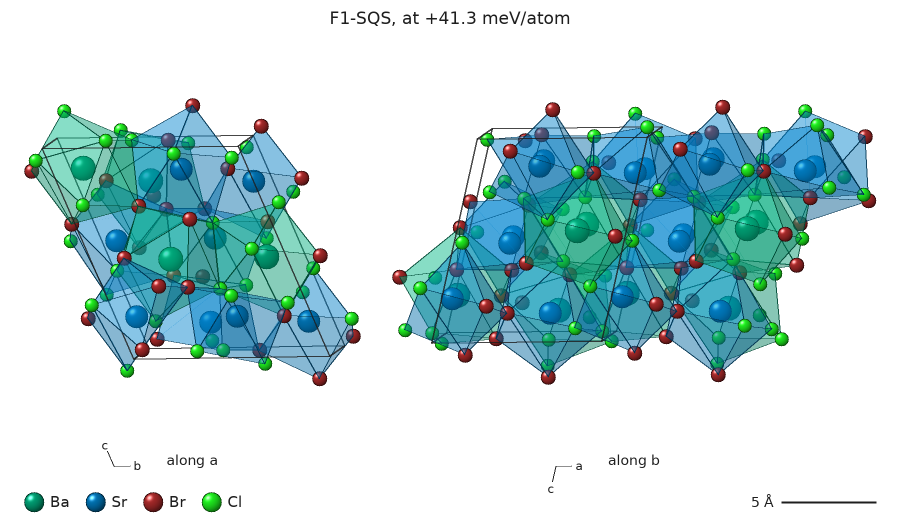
F1-SQS, at +41.3 meV/atom, seen along a (left) and along b (right), with its conventional cell outlined. Polyhedra are drawn round Ba and Sr.

## Framework F2

Framework F2 was taken from state S80. In its cell of 36 atoms, Cl and Br share sites and Sr and Ba share sites, which gives 1338557220 arrangements. With the shared sites taken as alike it has space group P21/m, and 8 symmetry operations map the cell on itself. 1492 distinct ones were relaxed. A lattice cluster expansion proposed most of them, by importance sampling, but every energy is the potential's own. In 119 the atoms left the framework as they relaxed.

At 900 K, kT = 0.07756 eV. For F2, the 10 largest terms g exp(−ΔE/kT), with ΔE in eV for the cell of 36 atoms above its lowest ordering, and g the number of arrangements that an ordering stands for:
1375 × exp(−0.3851/0.07756) = 9.588
770.4 × exp(−0.3453/0.07756) = 8.972
5136 × exp(−0.5054/0.07756) = 7.598
1273 × exp(−0.3981/0.07756) = 7.507
9449 × exp(−0.5550/0.07756) = 7.367
7705 × exp(−0.5444/0.07756) = 6.891
354.4 × exp(−0.3073/0.07756) = 6.744
430.3 × exp(−0.3248/0.07756) = 6.532
124.7 × exp(−0.2308/0.07756) = 6.365
1.665e+04 × exp(−0.6119/0.07756) = 6.235
The other 1482 orderings add 634.3.
Z = 708.1, so F = −kT ln Z = -0.5090 eV for the cell, or -14.14 meV/atom. The mean ΔE is 0.5391 eV, so S = ln Z + ⟨ΔE⟩/kT = 6.563 + 6.951 = 13.513 k for the cell, against ln 1338557220 = 21.015 k for a random arrangement.

The lowest ordering of F2:
P21/m; a 7.974, b 4.560, c 13.808, α 90.0, β 90.4, γ 90.0
Ba 2e 0.728 0.250 0.751
Sr 2e 0.772 0.750 0.415
Sr 2e 0.229 0.750 0.914
Br 2e 0.972 0.250 0.288
Br 2e 0.477 0.250 0.388
Br 2e 0.366 0.250 0.078
Cl 2e 0.855 0.250 0.540
Cl 2e 0.351 0.250 0.791
Cl 2e 0.988 0.250 0.912
Ba has 9 Br/Cl at 3.04–3.39 Å; Sr has 9 Br/Cl at 2.93–3.38 Å.
Volume 27.89 Å³/atom. Energy +4.0 meV/atom.

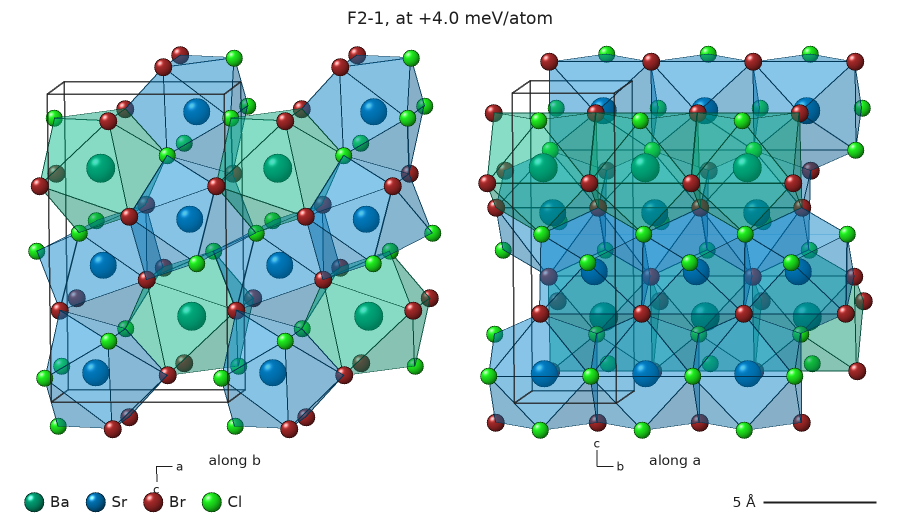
F2-1, at +4.0 meV/atom, seen along b (left) and along a (right), with its conventional cell outlined. Polyhedra are drawn round Ba and Sr.

The special quasirandom structure of F2, relaxed:
P1; a 9.155, b 9.197, c 14.799, α 99.7, β 98.2, γ 119.6
Ba 0.716 0.959 0.905
Ba 0.369 0.631 0.246
Ba 0.282 0.034 0.082
Ba 0.664 0.393 0.747
Sr 0.188 0.953 0.411
Sr 0.261 0.524 0.572
Sr 0.788 0.550 0.083
Sr 0.148 0.913 0.748
Sr 0.722 0.471 0.421
Sr 0.811 0.041 0.591
Sr 0.210 0.463 0.929
Sr 0.871 0.123 0.267
Br 0.538 0.683 0.463
Br 0.300 0.692 0.783
Br 0.429 0.954 0.618
Br 0.991 0.351 0.077
Br 0.517 0.164 0.913
Br 0.462 0.324 0.538
Br 0.573 0.572 0.907
Br 0.680 0.301 0.212
Br 0.896 0.926 0.094
Br 0.272 0.249 0.288
Br 0.578 0.051 0.382
Br 0.215 0.252 0.708
Cl 0.981 0.820 0.544
Cl 0.099 0.087 0.910
Cl 0.144 0.786 0.215
Cl 0.425 0.426 0.090
Cl 0.788 0.759 0.292
Cl 0.080 0.549 0.392
Cl 0.763 0.769 0.717
Cl 0.022 0.163 0.459
Cl 0.863 0.221 0.788
Cl 0.901 0.418 0.596
Cl 0.458 0.820 0.079
Cl 0.005 0.648 0.932
Ba has 8 or 9 Br/Cl at 3.00–3.57 Å; Sr has 6 to 9 Br/Cl at 2.85–3.61 Å (uncounted ones from 3.41).
Volume 28.62 Å³/atom. Energy +52.6 meV/atom.

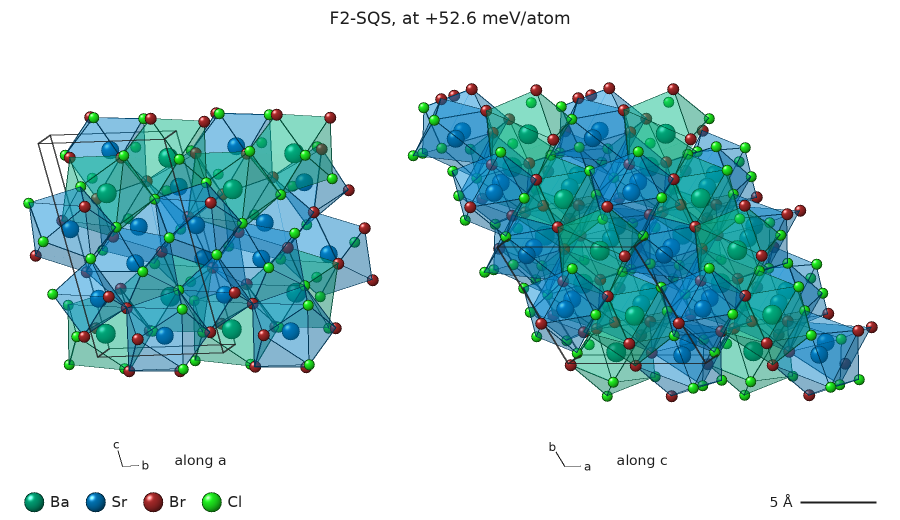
F2-SQS, at +52.6 meV/atom, seen along a (left) and along c (right), with its conventional cell outlined. Polyhedra are drawn round Ba and Sr.

## Framework F3

Framework F3 was taken from state S81. In its cell of 36 atoms, Cl and Br share sites and Sr and Ba share sites, which gives 1338557220 arrangements. With the shared sites taken as alike it has space group P-62m, and 8 symmetry operations map the cell on itself. 1560 distinct ones were relaxed. A lattice cluster expansion proposed most of them, by importance sampling, but every energy is the potential's own. In 11 the atoms left the framework as they relaxed.

At 900 K, kT = 0.07756 eV. For F3, the 10 largest terms g exp(−ΔE/kT), with ΔE in eV for the cell of 36 atoms above its lowest ordering, and g the number of arrangements that an ordering stands for:
7425 × exp(−0.4481/0.07756) = 22.98
3976 × exp(−0.4084/0.07756) = 20.53
1.393e+04 × exp(−0.5109/0.07756) = 19.19
5426 × exp(−0.4386/0.07756) = 19
1647 × exp(−0.3469/0.07756) = 18.8
6614 × exp(−0.4548/0.07756) = 18.79
3.136e+04 × exp(−0.5762/0.07756) = 18.62
1.076e+04 × exp(−0.4975/0.07756) = 17.62
2.025e+04 × exp(−0.5471/0.07756) = 17.5
7309 × exp(−0.4722/0.07756) = 16.57
The other 1550 orderings add 2478.
Z = 2668, so F = −kT ln Z = -0.6118 eV for the cell, or -17.00 meV/atom. The mean ΔE is 0.5942 eV, so S = ln Z + ⟨ΔE⟩/kT = 7.889 + 7.661 = 15.550 k for the cell, against ln 1338557220 = 21.015 k for a random arrangement.

The lowest ordering of F3:
P-6; a 7.933, b 7.933, c 4.575, α 90.0, β 90.0, γ 120.0
Ba 1d 0.333 0.667 0.500
Sr 1a 0.000 0.000 0.000
Sr 1f 0.667 0.333 0.500
Br 3j 0.596 0.586 0.000
Cl 3k 0.754 0.009 0.500
Ba has 9 Br/Cl at 3.07–3.36 Å; Sr has 9 Br/Cl at 2.98–3.27 Å.
Volume 27.70 Å³/atom. Energy +5.2 meV/atom.

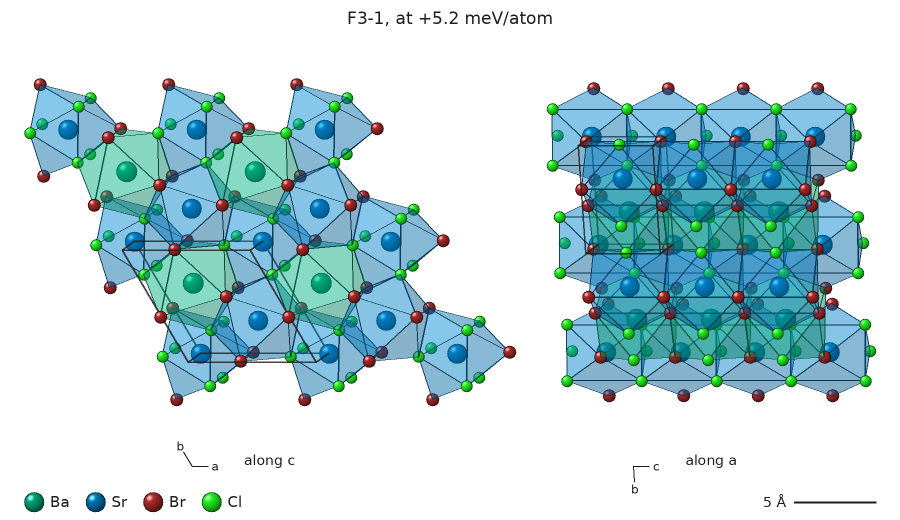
F3-1, at +5.2 meV/atom, seen along c (left) and along a (right), with its conventional cell outlined. Polyhedra are drawn round Ba and Sr.

The special quasirandom structure of F3, relaxed:
P1; a 9.232, b 9.267, c 12.335, α 96.2, β 94.9, γ 95.9
Ba 0.444 0.780 0.881
Ba 0.233 0.260 0.754
Ba 0.956 0.289 0.381
Ba 0.562 0.214 0.127
Sr 0.964 0.974 0.977
Sr 0.054 0.718 0.615
Sr 0.681 0.018 0.647
Sr 0.292 0.961 0.354
Sr 0.512 0.506 0.501
Sr 0.763 0.740 0.251
Sr 0.202 0.498 0.151
Sr 0.822 0.504 0.839
Br 0.290 0.061 0.951
Br 0.418 0.458 0.970
Br 0.469 0.864 0.156
Br 0.580 0.315 0.702
Br 0.564 0.824 0.442
Br 0.344 0.944 0.657
Br 0.266 0.246 0.498
Br 0.975 0.944 0.442
Br 0.612 0.198 0.401
Br 0.081 0.793 0.162
Br 0.015 0.314 0.950
Br 0.199 0.608 0.400
Cl 0.318 0.569 0.680
Cl 0.744 0.718 0.000
Cl 0.082 0.708 0.858
Cl 0.976 0.003 0.734
Cl 0.695 0.711 0.705
Cl 0.672 0.057 0.895
Cl 0.818 0.575 0.451
Cl 0.831 0.055 0.181
Cl 0.960 0.391 0.648
Cl 0.504 0.504 0.256
Cl 0.215 0.206 0.216
Cl 0.864 0.446 0.182
Ba has 9 Br/Cl at 3.06–3.49 Å; Sr has 6 to 9 Br/Cl at 2.84–3.47 Å.
Volume 28.86 Å³/atom. Energy +43.0 meV/atom.

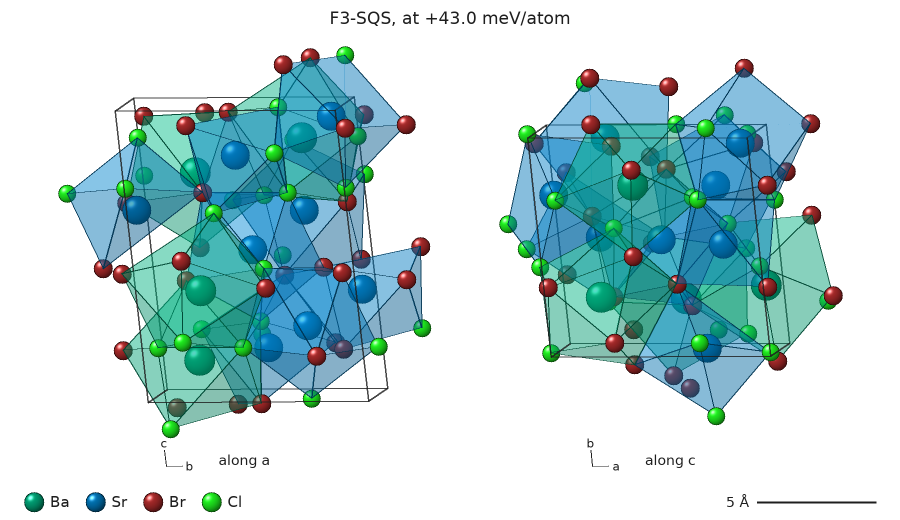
F3-SQS, at +43.0 meV/atom, seen along a (left) and along c (right), with its conventional cell outlined. Polyhedra are drawn round Ba and Sr.

## Framework F4

Framework F4 was taken from state S2462. In its cell of 36 atoms, Cl and Br share sites and Sr and Ba share sites, which gives 1338557220 arrangements. With the shared sites taken as alike it has space group Pm, and 4 symmetry operations map the cell on itself. 1574 distinct ones were relaxed. A lattice cluster expansion proposed most of them, by importance sampling, but every energy is the potential's own. In 18 the atoms left the framework as they relaxed.

At 300 K, kT = 0.02585 eV. For F4, the 10 largest terms g exp(−ΔE/kT), with ΔE in eV for the cell of 36 atoms above its lowest ordering, and g the number of arrangements that an ordering stands for:
4 × exp(−0.0090/0.02585) = 2.82
15.76 × exp(−0.0521/0.02585) = 2.098
4 × exp(−0.0225/0.02585) = 1.673
4 × exp(−0.0227/0.02585) = 1.664
2 × exp(−0.0116/0.02585) = 1.276
2 × exp(−0.0117/0.02585) = 1.27
4 × exp(−0.0324/0.02585) = 1.141
4 × exp(−0.0325/0.02585) = 1.136
4 × exp(−0.0327/0.02585) = 1.128
4 × exp(−0.0328/0.02585) = 1.123
The other 1564 orderings add 33.16.
Z = 48.49, so F = −kT ln Z = -0.1003 eV for the cell, or -2.79 meV/atom. The mean ΔE is 0.0481 eV, so S = ln Z + ⟨ΔE⟩/kT = 3.881 + 1.861 = 5.743 k for the cell, against ln 1338557220 = 21.015 k for a random arrangement.

At 900 K, kT = 0.07756 eV. For F4, the 10 largest terms g exp(−ΔE/kT), with ΔE in eV for the cell of 36 atoms above its lowest ordering, and g the number of arrangements that an ordering stands for:
1174 × exp(−0.3007/0.07756) = 24.3
1.236e+04 × exp(−0.4897/0.07756) = 22.39
909.5 × exp(−0.3035/0.07756) = 18.16
1.521e+04 × exp(−0.5221/0.07756) = 18.13
596.9 × exp(−0.2802/0.07756) = 16.1
7.745e+04 × exp(−0.6597/0.07756) = 15.65
1.843e+04 × exp(−0.5544/0.07756) = 14.48
774.4 × exp(−0.3123/0.07756) = 13.8
1.722e+04 × exp(−0.5529/0.07756) = 13.8
1290 × exp(−0.3577/0.07756) = 12.81
The other 1564 orderings add 1466.
Z = 1635, so F = −kT ln Z = -0.5739 eV for the cell, or -15.94 meV/atom. The mean ΔE is 0.4764 eV, so S = ln Z + ⟨ΔE⟩/kT = 7.400 + 6.143 = 13.542 k for the cell, against ln 1338557220 = 21.015 k for a random arrangement.

For F4 against temperature: the mean energy and the free energy of the arrangements (meV/atom above the lowest state, without vibrations), their entropy and heat capacity (k per atom), the lowest ordering's share, and the Warren–Cowley parameters of nearest shared sites (Cl-Sr, Cl-Ba, Br-Sr, Br-Ba), which are negative where unlike neighbours are commoner than by chance. Where the atoms' sizes differ much, that shell can miss the longer bonds, and since the parameters are normalised by the overall composition they can then pass their usual bounds. An ordering's symmetry copies count as arrangements here. A random arrangement's entropy is 0.584 k per atom.
100 K: E +14.5, F +13.7, S 0.099, C 0.072, lowest 18%, α -0.14 -0.14 0.19 0.04; 3.4% rests on samples worth 6 independent ones
200 K: E +15.0, F +12.6, S 0.142, C 0.049, lowest 4.6%, α -0.14 -0.14 0.17 0.08; 18% rests on samples worth 14 independent ones
300 K: E +15.4, F +11.3, S 0.160, C 0.040, lowest 2.1%, α -0.14 -0.14 0.17 0.09; 31% rests on samples worth 22 independent ones
450 K: E +16.3, F +9.1, S 0.188, C 0.129, lowest 1.0%, α -0.14 -0.14 0.16 0.10; 46% rests on samples worth 41 independent ones
600 K: E +19.0, F +6.3, S 0.247, C 0.283, lowest 0.4%, α -0.13 -0.14 0.14 0.11; 66% rests on samples worth 94 independent ones
750 K: E +23.2, F +2.6, S 0.318, C 0.331, lowest 0.2%, α -0.11 -0.14 0.12 0.11; 84% rests on samples worth 154 independent ones
900 K: E +27.3, F -1.9, S 0.376, C 0.306, lowest 0.1%, α -0.09 -0.13 0.10 0.11; 93% rests on samples worth 207 independent ones
1050 K: E +31.0, F -7.0, S 0.421, C 0.273, lowest under 0.05%, α -0.08 -0.12 0.09 0.10; 97% rests on samples worth 256 independent ones
1200 K: E +34.3, F -12.7, S 0.455, C 0.240, lowest under 0.05%, α -0.07 -0.11 0.08 0.09; 99% rests on samples worth 295 independent ones
1500 K: E +39.7, F -25.1, S 0.501, C 0.174, lowest under 0.05%, α -0.05 -0.10 0.06 0.07; 100% rests on samples worth 340 independent ones
1800 K: E +43.5, F -38.5, S 0.528, C 0.121, lowest under 0.05%, α -0.04 -0.08 0.05 0.06; 100% rests on samples worth 353 independent ones

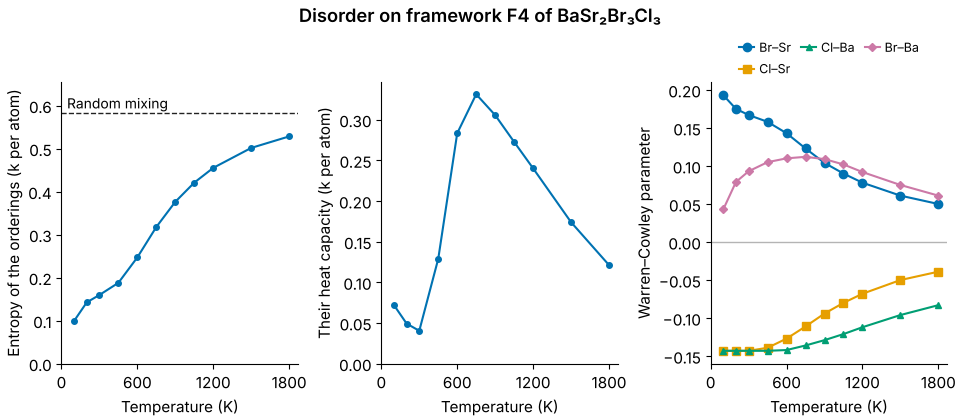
The orderings of framework F4 in equilibrium, without vibrations. Their entropy is 0.160 k per atom at 300 K and 0.376 at 900 K, against 0.584 for random mixing. A negative Warren–Cowley parameter means that unlike neighbours are commoner than by chance.

The lowest ordering of F4:
Pm; a 9.120, b 4.657, c 12.151, α 90.0, β 100.5, γ 90.0
Ba 1a 0.564 0.000 0.236
Ba 1b 0.047 0.500 0.212
Sr 1b 0.227 0.500 0.876
Sr 1a 0.385 0.000 0.572
Sr 1b 0.883 0.500 0.556
Sr 1a 0.729 0.000 0.892
Br 1a 0.983 0.000 0.740
Br 1a 0.066 0.000 0.419
Br 1a 0.228 0.000 0.082
Br 1b 0.630 0.500 0.708
Br 1b 0.545 0.500 0.029
Br 1b 0.383 0.500 0.366
Cl 1a 0.395 0.000 0.818
Cl 1a 0.841 0.000 0.129
Cl 1a 0.675 0.000 0.499
Cl 1b 0.770 0.500 0.319
Cl 1b 0.217 0.500 0.630
Cl 1b 0.936 0.500 0.949
Ba has 9 Br/Cl at 3.04–3.41 Å; Sr has 9 Br/Cl at 2.88–3.47 Å.
Volume 28.19 Å³/atom. Energy +14.1 meV/atom.

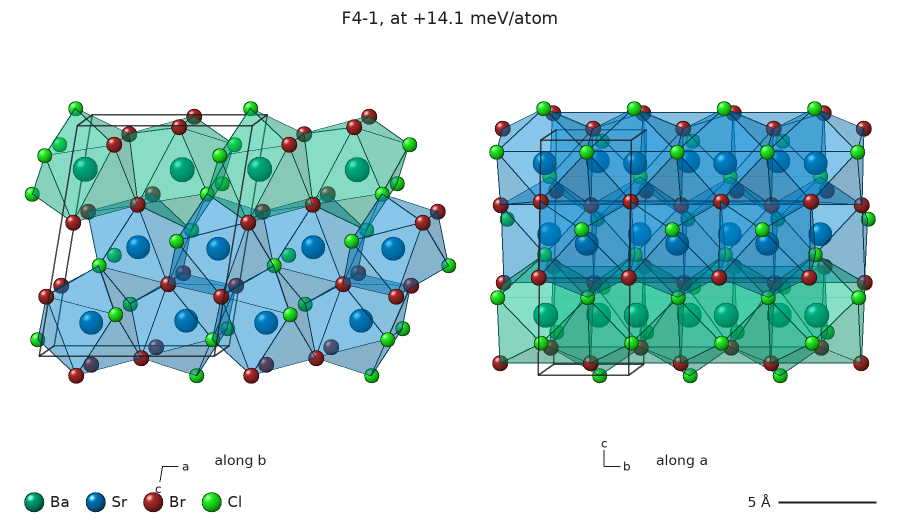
F4-1, at +14.1 meV/atom, seen along b (left) and along a (right), with its conventional cell outlined. Polyhedra are drawn round Ba and Sr.

The special quasirandom structure of F4, relaxed:
P1; a 9.273, b 9.627, c 12.130, α 88.0, β 78.4, γ 87.3
Ba 0.232 0.224 0.110
Ba 0.553 0.966 0.770
Ba 0.049 0.682 0.771
Ba 0.741 0.972 0.123
Sr 0.368 0.425 0.447
Sr 0.882 0.202 0.444
Sr 0.856 0.689 0.432
Sr 0.352 0.960 0.454
Sr 0.258 0.760 0.118
Sr 0.567 0.486 0.774
Sr 0.742 0.463 0.115
Sr 0.052 0.212 0.784
Br 0.399 0.483 0.178
Br 0.973 0.442 0.275
Br 0.002 0.966 0.261
Br 0.857 0.952 0.866
Br 0.046 0.975 0.590
Br 0.669 0.957 0.489
Br 0.560 0.211 0.972
Br 0.756 0.227 0.688
Br 0.631 0.233 0.296
Br 0.983 0.688 0.045
Br 0.382 0.728 0.651
Br 0.203 0.700 0.391
Cl 0.408 0.968 0.202
Cl 0.832 0.464 0.873
Cl 0.249 0.418 0.865
Cl 0.239 0.989 0.929
Cl 0.079 0.435 0.602
Cl 0.644 0.468 0.514
Cl 0.769 0.704 0.673
Cl 0.660 0.702 0.270
Cl 0.212 0.209 0.373
Cl 0.521 0.713 0.945
Cl 0.362 0.174 0.630
Cl 0.939 0.222 0.039
Ba has 8 or 9 Br/Cl at 3.01–3.57 Å; Sr has 7 to 9 Br/Cl at 2.82–3.50 Å.
Volume 29.42 Å³/atom. Energy +60.0 meV/atom.

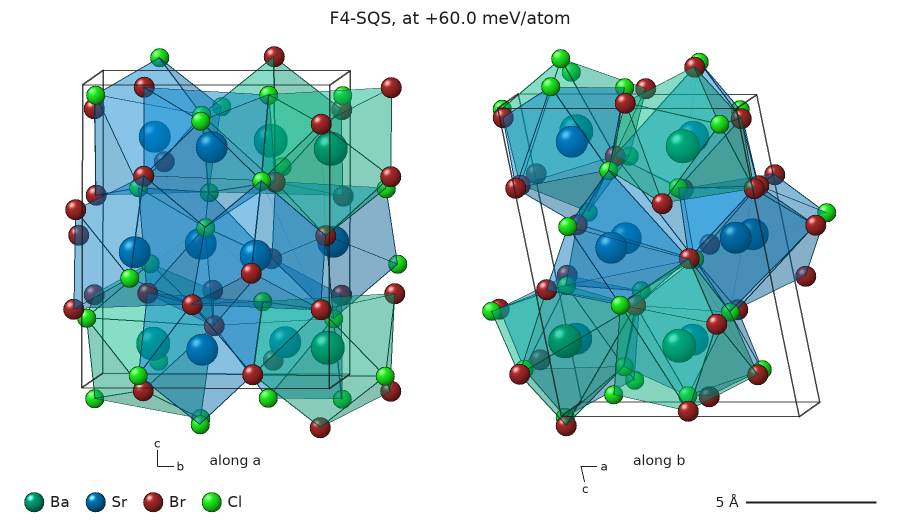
F4-SQS, at +60.0 meV/atom, seen along a (left) and along b (right), with its conventional cell outlined. Polyhedra are drawn round Ba and Sr.

## Competing phases

150 phases of these elements were relaxed in the same potential. They are known or predicted structures, some with an element swapped. The lowest mixture of them with the composition BaSr2Br3Cl3, by shares of the atoms, with formation energies in eV per atom:
0.3333 of BaBrCl (Pnma), -2.7709
0.6667 of SrBrCl (Pnma), -2.6543
The mixture's formation energy is -2.6931 and that of the lowest state of BaSr2Br3Cl3 is -2.6883 eV per atom, so the crystal lies 4.9 meV/atom above the mixture at 0 K, without zero-point energy. At 0 K in this potential, BaSr2Br3Cl3 is unstable against decomposition into BaBrCl and SrBrCl. A competing phase that the list lacks would raise that height.

Other phases, with the space group that each started in, its formation energy in eV per atom and its height in meV per atom above that mixture's plane, which isn't unique, as the mixture has fewer phases than elements:
BaBr2 (Pnma) -2.585, 0
Sr (Fm-3m) 0.000, 0
Ba2SrBr6 (P-62m) -2.545, 0
Sr (P63/mmc) 0.002, +2
BaBr2 (P-62m) -2.582, +2
Ba3Br4Cl2 (P1) -2.706, +3
Sr (P63/mmc) 0.004, +4
Sr5Br8Cl2 (P4/n) -2.537, +5
BaBr2 (Fm-3m) -2.577, +8
SrBr2 (P4/n) -2.458, +10
SrBr2 (Pbca) -2.455, +13
Ba4SrBr10 (I4/m) -2.548, +13
Sr (Im-3m) 0.014, +14
Ba3SrBr8 (I4/mmm) -2.541, +14
SrBr2 (Pnma) -2.452, +16
BaBr2 (P4/n) -2.568, +16
BaSrBr4 (R-3m) -2.508, +18
BaSr19 (P4/mmm) 0.001, +18
BaSr3Br8 (I4/mmm) -2.477, +20
BaSr17 (C2/m) 0.002, +22
BaSr15 (P4/mmm) 0.001, +23
Ba3Br5Cl (C2/c) -2.621, +26
BaSr12 (I4/m) 0.001, +28
BaSr11 (P4/mmm) 0.001, +31
Ba2Br3Cl (P-4m2) -2.643, +34
Sr2Br3Cl (C2/m) -2.522, +39
BaSr8 (I4/mmm) 0.001, +40
SrBrCl (Pnma) -2.611, +44
SrCl2 (Fm-3m) -2.795, +46
BaSr7 (Fm-3m) 0.003, +47
BaSr9 (P4/mmm) 0.013, +48
BaSr8 (C2/m) 0.014, +52
SrCl2 (Pnma) -2.788, +52
SrCl2 (P4/n) -2.788, +53
BaSr4Cl10 (R-3m) -2.809, +55
BaSr7 (P4/mmm) 0.012, +56
BaSr4Cl10 (I4/mmm) -2.808, +56
BaBrCl (F-43m) -2.714, +57
BaSr3Cl8 (I4/mmm) -2.811, +59
Ba2Sr13 (P-1) 0.013, +59
SrCl2 (Pbca) -2.780, +60
BaSr5 (C2/m) 0.003, +61
Ba2SrCl6 (P-62m) -2.857, +61
BaSr6 (R-3) 0.012, +62
SrBrCl (Pnma) -2.592, +63
Ba2SrBr6 (C2/c) -2.483, +63
Sr3Br5Cl (P2/m) -2.464, +66
Ba2BrCl3 (P-4m2) -2.797, +67
BaSrCl4 (P4/mmm) -2.832, +67
Ba2SrCl6 (Immm) -2.849, +69
Ba3SrCl8 (I4/mmm) -2.857, +71
BaSr5 (C2/m) 0.012, +71
BaCl2 (Pnma) -2.886, +71
Ba4SrCl10 (I4/m) -2.863, +71
BaCl2 (Fm-3m) -2.885, +72
BaCl2 (P-62m) -2.884, +73
Ba2SrBr6 (P321) -2.471, +74
BaSr2Br6 (P-31m) -2.431, +76
BaSr4 (R-3m) 0.006, +76
Ba3Sr13 (Amm2) 0.012, +78
BaBrCl (Pnma) -2.692, +78
Ba7Br2Cl12 (P-6) -2.825, +79
BaSr4 (C2/m) 0.010, +80
BaSr2Br6 (P42/mnm) -2.424, +82
Sr6Br7Cl5 (Amm2) -2.540, +83
Ba2Sr7 (P-31m) 0.006, +83
BaSr2Br6 (P321) -2.421, +86
Ba2Sr7 (P-3m1) 0.009, +87
Sr6Br5Cl7 (Amm2) -2.593, +92
BaSr3 (I4/mmm) 0.005, +93
BaSr3 (P63/mmc) 0.007, +94
BaSr3 (Fm-3m) 0.008, +95
Sr2BrCl3 (Amm2) -2.647, +101
Ba2Sr5 (C2/m) 0.006, +106
Sr3BrCl5 (C2/m) -2.671, +108
Ba3Sr7 (Amm2) 0.006, +111
BaSr2 (I4/mmm) 0.006, +123
BaSr2 (C2/m) 0.010, +126
BaSr2 (C2/m) 0.010, +127
Ba2SrCl6 (C2/c) -2.790, +129
Ba3Sr5 (Cmmm) 0.007, +139
BaSr2Cl6 (P-31m) -2.735, +145
BaSr2Cl6 (P42/mnm) -2.734, +146
Ba2Sr3 (R-3m) 0.010, +150
Ba5Sr7 (C2/m) 0.007, +153
Ba3Sr4 (I4/mmm) 0.010, +160
Ba4Sr5 (I4/mmm) 0.008, +163
BaSr (Cmmm) 0.004, +179
BaSr (P4/mmm) 0.006, +181
BaSr (C2/m) 0.008, +183
BaSr (Cm) 0.008, +183
Ba5Sr4 (I4/mmm) 0.006, +200
Ba4Sr3 (I4/mmm) 0.006, +206
Ba7Sr5 (C2/m) 0.005, +209
Ba6Sr7 (R-3m) 0.048, +209
Ba5Sr3 (Cmmm) 0.002, +221
Ba3Sr2 (R-3m) 0.013, +223
Ba2Sr (I4/mmm) 0.006, +239
Ba5Sr2 (R-3m) 0.002, +252
Ba3Sr (P2/m) 0.001, +264
Ba3Sr (Fm-3m) 0.002, +265
Ba8Sr3 (C2/m) 0.013, +267
Ba3Sr (P63/mmc) 0.012, +275
Ba3Sr (I4/mmm) 0.014, +276
Ba4Sr (R-3m) 0.002, +282
Ba7Sr2 (P-31m) 0.013, +286
Ba5Sr (Cmmm) 0.001, +293
Ba13Sr3 (Amm2) 0.014, +299
Ba6Sr (R-3m) 0.001, +301
Ba13Sr2 (P-1) 0.001, +305
Ba7Sr (Fm-3m) 0.014, +320
Ba8Sr (I4/mmm) 0.014, +325
Ba11Sr3 (Immm) 0.072, +347
Ba (Im-3m) 0.000, +350
Ba (Cmcm) 0.000, +350
Sr6Cl13 (C2/c) -2.565, +351
Ba (Fm-3m) 0.014, +364
Ba23Sr6 (Fm-3m) 0.100, +377
SrBr3 (P21/m) -1.767, +1009
BaBr3 (P21/m) -1.854, +1010
BaBr4 (P-1) -1.509, +1523
BaCl4 (P-1) -1.669, +1810
SrCl4 (P-1) -1.581, +1828
SrCl6 (Fddd) -1.019, +2634
Br2 (Cmce) 0.000, +3702
Br2 (Fddd) 0.056, +3757
Br7Cl (Cm) 0.001, +3772
Br13Cl3 (Cm) 0.001, +3807
Br3Cl (P-1) 0.011, +3852
Br7Cl3 (Pm) 0.047, +3916
Br2Cl (P-1) 0.037, +3925
Br2 (Immm) 0.234, +3936
Br13Cl7 (Pm) 0.047, +3944
Br3Cl2 (P1) 0.025, +3950
Br5Cl3 (Pm) 0.046, +3958
BrCl (Cmc21) -0.007, +3974
BrCl (P21/c) 0.000, +3982
BrCl (Cmcm) 0.045, +4027
BrCl2 (C2/m) 0.027, +4102
BrCl3 (Cmc21) 0.016, +4137
BrCl5 (P1) 0.024, +4191
BrCl4 (P1) 0.108, +4257
Cl2 (Cmce) 0.000, +4261
Cl2 (P42/ncm) 0.080, +4341
Br2 (Pm-3m) 0.758, +4459

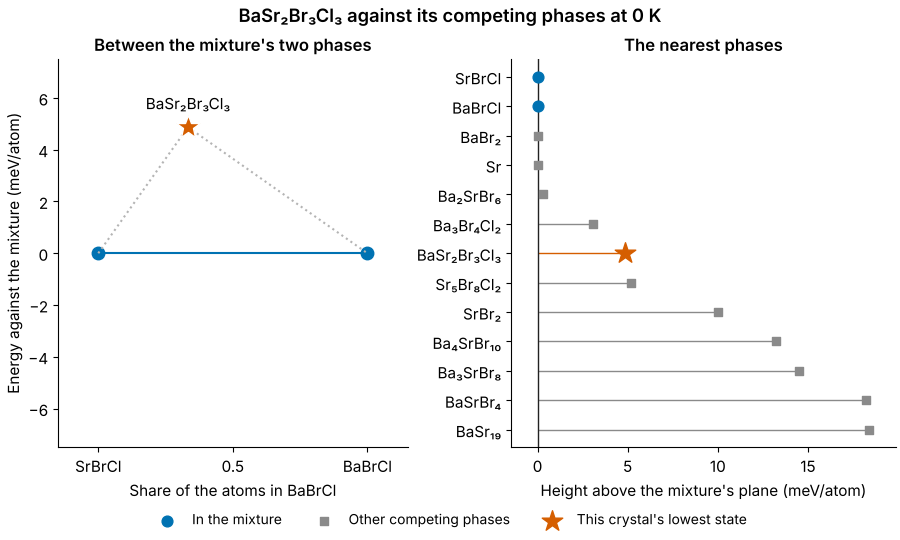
At 0 K the lowest state of BaSr2Br3Cl3 lies 4.9 meV/atom above the lowest mixture of the competing phases that were tried, which by shares of the atoms is 67% SrBrCl and 33% BaBrCl. On the right, the lowest form of each nearby phase is set against a plane through the mixture's energies. With fewer phases than elements that plane isn't unique, so the other phases' heights depend on its choice.

## The polymorphs against temperature

A polymorph is one ordered structure, or one framework with all its orderings, and states of nearly the same structure count as one. Its free energy is its static energy, with the free energy of its own orderings if it has any, plus harmonic vibrations, which for a framework are interpolated between those of up to three orderings. The symmetry copies of a framework's lowest ordering don't count as entropy in it. Polymorphs don't mix: at each temperature the crystal takes the one of lowest free energy. The harmonic estimate flatters floppy frameworks, above all when hot, and knows nothing of melting. Orderings are worked out for only a few frameworks at most, so any other polymorph has no entropy of mixing, and its free energy is an upper bound.

The polymorphs in order of free energy at 300 K, with the space group (at a tolerance of its own, so it can differ from the other tables') and the volume in Å³/atom of the lowest state, and the energy in meV per atom above the products: static, and then the free energy at 100, 300, 600 and 900 K:
F1, P-1, 27.97: +4.9; +3.8, +0.2, -6.9, -20.1 (orderings of one framework)
F2, P21/m, 27.89: +8.9; +9.2, +8.1, +1.6, -12.0 (orderings of one framework)
F3, P-6, 27.70: +10.1; +10.4, +9.3, +2.2, -12.8 (orderings of one framework)
F4, P21/m, 28.19: +18.9; +18.1, +14.8, +6.8, -8.6 (orderings of one framework)
S1433, P1, 29.11: +37.5; +37.2, +36.7, +35.8, +35.0 (vibrations borrowed from the most alike state)
S1443, Pm, 28.86: +38.9; +38.6, +38.0, +37.1, +36.3 (vibrations borrowed from the most alike state)
S1468, P1, 30.20: +40.2; +39.8, +39.1, +37.9, +36.8 (vibrations borrowed from the most alike state)
S1476, P1, 30.14: +40.4; +40.0, +39.3, +38.2, +37.2 (vibrations borrowed from the most alike state)
S1528, P2/c, 29.48: +43.7; +43.3, +42.5, +41.2, +40.0 (vibrations borrowed from the most alike state)
S1540, P4/nmm, 28.88: +44.8; +44.6, +44.6, +44.5, +44.3 (vibrations borrowed from the most alike state)
S1588, P-1, 29.38: +46.3; +45.9, +45.1, +43.9, +42.7 (vibrations borrowed from the most alike state)
S1545, P1, 29.42: +45.0; +45.0, +45.2, +44.6, +43.4 (vibrations borrowed from the most alike state)
S1594, P21/m, 28.91: +46.5; +46.2, +45.5, +44.5, +43.4 (vibrations borrowed from the most alike state)
S1596, C2/m, 31.66: +46.5; +46.2, +45.5, +44.5, +43.5 (vibrations borrowed from the most alike state)
S1578, P-3m1, 31.64: +46.1; +45.9, +45.9, +45.8, +45.6 (vibrations borrowed from the most alike state)

Would BaSr2Br3Cl3 split into other compounds? At each temperature in K, its lowest polymorph, that polymorph's free energy in meV per atom above the products', so that it splits where this is positive, and the reaction:
0 (static): S1, +4.9; BaSr2Br3Cl3 → BaBrCl + 2 SrBrCl
100: F1, +3.8; BaSr2Br3Cl3 → BaBrCl + 2 SrBrCl
200: F1, +2.1; BaSr2Br3Cl3 → BaBrCl + 2 SrBrCl
300: F1, +0.2; BaSr2Br3Cl3 → BaBrCl + 2 SrBrCl
450: F1, -2.7; BaSr2Br3Cl3 → BaBrCl + 2 SrBrCl
600: F1, -6.9; BaSr2Br3Cl3 → BaBrCl + 2 SrBrCl
750: F1, -12.8; BaSr2Br3Cl3 → BaBrCl + 2 SrBrCl
900: F1, -20.1; BaSr2Br3Cl3 → BaBrCl + 2 SrBrCl

In this potential, at 100, 200, 300 and 450 K BaSr2Br3Cl3 is within 5 meV/atom of BaBrCl and SrBrCl, which is taken as too close to call; at 600, 750 and 900 K it would not split into BaBrCl and SrBrCl. The products are the lowest mixture of the competing phases at each temperature, as ordered harmonic solids or ideal gases at 1 bar. There are no liquids, so a temperature at which a gas appears is rough. They form no solid solutions, which flatters a hot crystal. Nothing here says how fast it would split. Among the products at 0 K, SrBrCl came from a known structure with an element swapped.

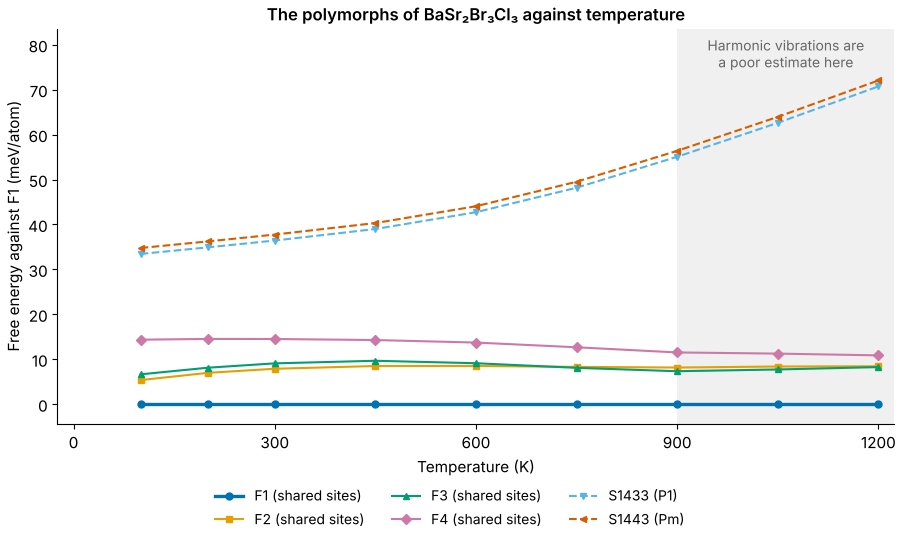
The free energies of the 6 polymorphs that come nearest to the lowest at some temperature up to 900 K, each with harmonic vibrations and any orderings of its own. The lowest is F1 from 100 to 900 K. The next is F2 at 300 K, 7.9 meV/atom higher, and F3 at 900 K, 7.3 meV/atom higher. Dashed lines are rough: S1433 and S1443 have a like state's vibrations.

